# Polymorphs under pressure: BaCaPb4Br2O5, polymorph F1

DFT here is VASP in r²SCAN+rVV10.

The nominal charges in BaCaPb4Br2O5 are Ba +2, Ca +2, Pb +2, Br -1 and O -2.

## The polymorphs of BaCaPb4Br2O5 under pressure

Pressure favours the denser polymorph, since its free energy rises at a rate equal to its volume. All are counted from F1, which has the lowest free energy at 300 K among those calculated in DFT, though it need not have the lowest static energy. To first order, one that lies ΔF above it and differs in volume by ΔV overtakes it at P = −ΔF/ΔV, where one GPa times one Å³ is 6.2415 meV. The static energy ΔE gives a second estimate, without vibrations or the orderings' entropy.

No new runs are needed for this. A static energy is that of the polymorph's lowest state, as it was relaxed for the ranking in r²SCAN+rVV10, with no spin–orbit coupling, and a volume is the mean over its states by their shares at 300 K. The free energies are those of the polymorphs' ranking, which adds the learned potential's harmonic vibrations and the orderings' entropy to DFT's energies. A relaxation settles a volume only roughly, so a ΔV within a chosen 0.5%, here 0.115 Å³/atom, is taken to leave the crossing unresolved.

| polymorph | volume (Å³/atom) | ΔV (Å³/atom) | ΔF at 300 K (meV/atom) | static ΔE (meV/atom) | crossing at 300 K (GPa) | static crossing (GPa) |
| --- | --- | --- | --- | --- | --- | --- |
| F1 | 23.042 | 0.000 | 0.00 | 0.00 | — | — |
| F3 | 22.726 | -0.316 | +13.01 | +16.09 | above 4.3 | above 4.3 |
| S145 | 23.261 | +0.219 | +19.42 | +23.66 | none | none |
| S12 | 24.918 | +1.876 | +21.53 | +24.02 | none | none |
| S223 | 23.746 | +0.704 | +25.45 | +29.91 | none | none |
| S229 | 24.313 | +1.271 | +28.35 | +29.09 | none | none |

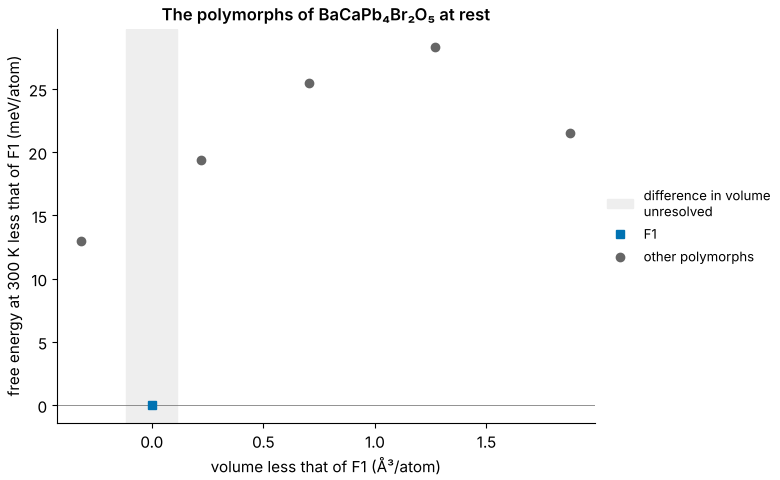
Each polymorph's free energy at 300 K against its static volume, both counted from those of F1. Pressure favours the points to the left.

First order neglects that two polymorphs may compress differently, so it holds only at a pressure that is small beside the bulk modulus. That of F1 is 21.4 GPa, and the order is followed to a fifth of it, 4.3 GPa. No polymorph that is more than 0.5% denser overtakes F1 at 300 K up to 4.3 GPa.

### How far to trust it

The thermal terms are the learned potential's and harmonic, which is poor for a polymorph with soft modes, and nothing here measures their error. The volumes are static ones at rest, so thermal expansion is left out. Only polymorphs that were calculated in DFT are compared, so a denser one that is high at rest would be missed, and so would decomposition into other compounds.
